# The melt: density, structure, diffusion and viscosity: AlAg10B5Se6S8, polymorph F1

The nominal charges in AlAg10B5Se6S8 are Al +3, Ag +1, B +3, Se -2 and S -2.

Classical molecular dynamics of the melt in a learned interatomic potential, with diffusion from mean squared displacements and viscosity from the Green–Kubo relation. A melt has no memory of a polymorph, so this holds for the composition. The box holds 240 atoms for 82 ps, so the melt cannot part into two liquids or lose a gas as a real one might, and diffusion in so small a box is somewhat too slow. The nuclei are classical, and the potential has no explicit electrons.

A box of 240 atoms was melted at 1880 K and drawn out into a cube. Copies were run at 1.05, 1.2 and 1.35 times 1200 K, a working value that was set from the runs on polymorph F1 and is not a melting point. Each settled for 12 ps and was measured for 20 ps at zero pressure, and then ran for 50 ps at its mean volume with a weak thermostat. The time step was 2 fs.

A run is left out if it swelled to over 2.5 times the volume of the crystal at rest, as when something boils off, or if its volume drifted steadily by over 6% from the first three tenths of the measured stretch to the last three. So is any run hotter than one that swelled.

| T (K) | Volume over the crystal's | Drift (%) | Kept |
| --- | --- | --- | --- |
| 1260 | 1.20 ± 0.01 | -0.5 | yes |
| 1440 | 1.23 ± 0.03 | -5.9 | yes |
| 1620 | 1.31 ± 0.02 | -1.6 | yes |

At 1440 K the volume still changed by over 3%, so the values there are rough.

## Density and heat capacity

The enthalpy is measured from the crystal at rest, whose volume is 19.55 Å³ per atom. Errors are from five blocks, and are doubled, since a melt's blocks are correlated. The density is 1.66054 × 63.001/V, where 63.001 is the mean atomic mass.

| T set (K) | T found (K) | Enthalpy (meV/atom) | V (Å³/atom) | Density (g/cm³) |
| --- | --- | --- | --- | --- |
| 1260 | 1245 | 439.3 ± 12.2 | 23.55 ± 0.08 | 4.442 ± 0.015 |
| 1440 | 1420 | 500.9 ± 12.3 | 24.00 ± 0.62 | 4.359 ± 0.112 |
| 1620 | 1621 | 592.0 ± 8.0 | 25.57 ± 0.31 | 4.091 ± 0.050 |

A melt that is still settling, or boiling, shows a drift. These are successive tenths of each measured stretch, as the enthalpy and V.

| Tenth | 1260 K | 1440 K | 1620 K |
| --- | --- | --- | --- |
| 1 | 453.6, 23.72 | 482.2, 24.54 | 578.8, 25.88 |
| 2 | 451.5, 23.60 | 512.6, 25.41 | 586.8, 25.36 |
| 3 | 452.2, 23.47 | 526.2, 24.60 | 591.8, 26.00 |
| 4 | 457.1, 23.35 | 520.1, 24.00 | 598.8, 26.23 |
| 5 | 450.3, 23.54 | 509.0, 24.20 | 592.0, 25.46 |
| 6 | 420.7, 23.62 | 498.6, 23.78 | 590.4, 25.53 |
| 7 | 436.4, 23.82 | 491.2, 23.32 | 601.2, 25.25 |
| 8 | 416.5, 23.34 | 485.6, 23.73 | 609.6, 25.68 |
| 9 | 414.0, 23.23 | 483.6, 23.38 | 581.4, 25.37 |
| 10 | 440.3, 23.85 | 500.3, 23.02 | 588.9, 24.93 |

A straight line's slope is Σ (T − T̄) y / Σ (T − T̄)², with the temperatures found, and its error is from the points' errors or their scatter, whichever is larger. With y = ln V the expansion is 15.64/70801 = 221 ± 60 × 10⁻⁶/K, and with y the enthalpy the heat capacity is 28837/70801 = 0.4073 meV/K per atom, or 4.73 ± 0.45 k.

## Structure

g(r) is the density of one element's atoms at a distance r from another's, over their mean density. It was gathered in steps of 0.05 Å, and is printed in steps of 0.1 Å from the first that isn't empty.

At 1260 K:

| r (Å) | B–B | B–Al | B–S | B–Se | B–Ag | Al–Al | Al–S | Al–Se | Al–Ag | S–S | S–Se | S–Ag | Se–Se | Se–Ag | Ag–Ag |
| --- | --- | --- | --- | --- | --- | --- | --- | --- | --- | --- | --- | --- | --- | --- | --- |
| 1.45 | 0 | 0 | 0.01 | 0 | 0 | 0 | 0 | 0 | 0 | 0 | 0 | 0 | 0 | 0 | 0 |
| 1.55 | 0 | 0 | 0.37 | 0 | 0 | 0 | 0 | 0 | 0 | 0 | 0 | 0 | 0 | 0 | 0 |
| 1.65 | 0 | 0 | 4.01 | 0.03 | 0 | 0 | 0 | 0 | 0 | 0 | 0 | 0 | 0 | 0 | 0 |
| 1.75 | 0 | 0 | 13.33 | 1.08 | 0 | 0 | 0 | 0 | 0 | 0 | 0 | 0 | 0 | 0 | 0 |
| 1.85 | 0 | 0 | 15.11 | 4.14 | 0 | 0 | 0 | 0 | 0 | 0 | 0 | 0 | 0 | 0 | 0 |
| 1.95 | 0.03 | 0 | 7.58 | 7.09 | 0 | 0 | 0.07 | 0 | 0 | 0 | 0 | 0 | 0 | 0 | 0 |
| 2.05 | 0.17 | 0 | 2.43 | 5.00 | 0.01 | 0 | 0.96 | 0.07 | 0 | 0 | 0 | 0 | 0 | 0 | 0 |
| 2.15 | 0.50 | 0 | 0.68 | 2.03 | 0.03 | 0 | 4.71 | 1.18 | 0 | 0 | 0 | 0.06 | 0 | 0 | 0 |
| 2.25 | 0.95 | 0.09 | 0.15 | 0.69 | 0.14 | 0 | 8.39 | 5.20 | 0 | 0 | 0 | 0.52 | 0 | 0.18 | 0 |
| 2.35 | 1.14 | 0.22 | 0.04 | 0.16 | 0.29 | 0 | 6.90 | 9.16 | 0 | 0 | 0 | 1.37 | 0 | 1.24 | 0.02 |
| 2.45 | 1.30 | 0.76 | 0.03 | 0.05 | 0.39 | 0 | 3.40 | 8.09 | 0.03 | 0 | 0 | 2.16 | 0 | 2.94 | 0.14 |
| 2.55 | 0.71 | 1.46 | 0.02 | 0.03 | 0.48 | 0 | 1.56 | 4.61 | 0.07 | 0.01 | 0 | 2.20 | 0 | 4.21 | 0.48 |
| 2.65 | 0.57 | 1.52 | 0.03 | 0.01 | 0.60 | 0.16 | 0.58 | 2.24 | 0.09 | 0.06 | 0 | 1.86 | 0 | 4.12 | 1.00 |
| 2.75 | 0.61 | 1.62 | 0.05 | 0.03 | 0.75 | 0 | 0.27 | 0.86 | 0.16 | 0.29 | 0.01 | 1.54 | 0 | 3.18 | 1.44 |
| 2.85 | 0.94 | 1.78 | 0.08 | 0.03 | 0.85 | 0.83 | 0.18 | 0.27 | 0.29 | 0.85 | 0.07 | 1.23 | 0.01 | 2.44 | 1.76 |
| 2.95 | 1.25 | 1.48 | 0.10 | 0.07 | 1.02 | 0.77 | 0.22 | 0.20 | 0.39 | 1.56 | 0.27 | 1.02 | 0.04 | 1.94 | 1.72 |
| 3.05 | 1.41 | 1.97 | 0.13 | 0.08 | 1.16 | 1.32 | 0.20 | 0.13 | 0.63 | 2.28 | 0.58 | 0.90 | 0.18 | 1.48 | 1.66 |
| 3.15 | 1.39 | 1.92 | 0.22 | 0.13 | 1.36 | 1.48 | 0.21 | 0.12 | 0.69 | 2.86 | 1.17 | 0.84 | 0.40 | 1.21 | 1.52 |
| 3.25 | 0.90 | 2.01 | 0.28 | 0.19 | 1.47 | 2.45 | 0.31 | 0.15 | 0.85 | 3.03 | 1.57 | 0.81 | 0.82 | 1.03 | 1.34 |
| 3.35 | 0.73 | 2.43 | 0.42 | 0.27 | 1.61 | 2.31 | 0.36 | 0.22 | 1.05 | 2.50 | 1.71 | 0.78 | 1.15 | 0.94 | 1.35 |
| 3.45 | 0.39 | 2.33 | 0.53 | 0.32 | 1.58 | 2.93 | 0.35 | 0.16 | 0.98 | 1.89 | 1.66 | 0.74 | 1.45 | 0.80 | 1.36 |
| 3.55 | 0.30 | 1.96 | 0.66 | 0.42 | 1.56 | 1.97 | 0.42 | 0.22 | 1.16 | 1.30 | 1.39 | 0.76 | 1.43 | 0.80 | 1.17 |
| 3.65 | 0.29 | 1.41 | 0.78 | 0.49 | 1.59 | 2.88 | 0.63 | 0.29 | 1.22 | 1.19 | 1.26 | 0.83 | 1.41 | 0.78 | 1.13 |
| 3.75 | 0.29 | 1.34 | 0.84 | 0.60 | 1.38 | 2.64 | 0.71 | 0.33 | 1.31 | 1.05 | 1.13 | 0.79 | 1.35 | 0.80 | 1.09 |
| 3.85 | 0.27 | 0.74 | 0.87 | 0.61 | 1.29 | 1.82 | 0.68 | 0.30 | 1.19 | 1.16 | 1.18 | 0.80 | 1.44 | 0.75 | 1.04 |
| 3.95 | 0.31 | 0.59 | 1.04 | 0.71 | 1.27 | 1.23 | 0.80 | 0.40 | 1.16 | 1.15 | 1.21 | 0.83 | 1.48 | 0.78 | 1.04 |
| 4.05 | 0.45 | 0.51 | 1.03 | 0.81 | 1.12 | 1.65 | 0.91 | 0.47 | 1.13 | 1.03 | 1.19 | 0.82 | 1.44 | 0.78 | 1.06 |
| 4.15 | 0.51 | 0.36 | 1.06 | 0.86 | 1.01 | 1.57 | 0.76 | 0.67 | 1.19 | 1.00 | 1.16 | 0.84 | 1.44 | 0.84 | 1.04 |
| 4.25 | 0.49 | 0.41 | 1.11 | 0.90 | 0.94 | 1.68 | 0.85 | 0.72 | 1.11 | 0.95 | 1.16 | 0.85 | 1.39 | 0.82 | 1.02 |
| 4.35 | 0.57 | 0.34 | 1.08 | 1.01 | 0.84 | 0.89 | 1.11 | 0.92 | 1.15 | 0.97 | 1.14 | 0.85 | 1.44 | 0.80 | 1.04 |
| 4.45 | 0.72 | 0.35 | 1.10 | 1.07 | 0.82 | 0.62 | 1.09 | 0.99 | 1.12 | 0.97 | 1.10 | 0.86 | 1.48 | 0.84 | 1.04 |
| 4.55 | 0.72 | 0.45 | 1.21 | 1.03 | 0.78 | 1.03 | 1.12 | 0.96 | 0.96 | 0.92 | 1.09 | 0.88 | 1.40 | 0.84 | 1.02 |
| 4.65 | 0.88 | 0.49 | 1.26 | 1.13 | 0.78 | 0.68 | 0.99 | 1.01 | 0.99 | 0.89 | 1.07 | 0.88 | 1.48 | 0.86 | 1.09 |
| 4.75 | 0.96 | 0.44 | 1.26 | 1.21 | 0.80 | 0.55 | 1.07 | 1.00 | 0.94 | 0.88 | 1.04 | 0.94 | 1.43 | 0.88 | 1.04 |
| 4.85 | 1.04 | 0.57 | 1.25 | 1.30 | 0.77 | 0.67 | 1.08 | 1.09 | 0.89 | 0.90 | 1.05 | 0.93 | 1.47 | 0.97 | 1.08 |
| 4.95 | 1.07 | 0.75 | 1.28 | 1.32 | 0.78 | 0.73 | 1.24 | 1.08 | 0.84 | 0.81 | 0.94 | 0.97 | 1.37 | 0.95 | 1.06 |
| 5.05 | 1.14 | 0.73 | 1.18 | 1.34 | 0.80 | 0.53 | 1.25 | 1.25 | 0.86 | 0.83 | 0.88 | 1.02 | 1.27 | 1.01 | 1.11 |
| 5.15 | 1.22 | 0.91 | 1.16 | 1.34 | 0.82 | 0.59 | 1.23 | 1.24 | 0.82 | 0.80 | 0.84 | 1.00 | 1.18 | 1.03 | 1.09 |
| 5.25 | 1.26 | 0.77 | 1.16 | 1.30 | 0.79 | 0.69 | 1.25 | 1.15 | 0.84 | 0.81 | 0.79 | 1.05 | 0.95 | 1.02 | 1.05 |
| 5.35 | 1.22 | 1.03 | 1.12 | 1.34 | 0.84 | 0.91 | 1.13 | 1.25 | 0.88 | 0.86 | 0.81 | 1.08 | 0.83 | 1.06 | 1.05 |
| 5.45 | 1.28 | 1.19 | 1.15 | 1.33 | 0.91 | 1.29 | 1.13 | 1.20 | 0.79 | 0.87 | 0.77 | 1.04 | 0.80 | 1.07 | 1.00 |
| 5.55 | 1.20 | 1.10 | 1.11 | 1.28 | 0.90 | 0.91 | 1.11 | 1.22 | 0.88 | 0.87 | 0.80 | 1.01 | 0.77 | 1.07 | 1.00 |
| 5.65 | 1.17 | 1.01 | 1.07 | 1.21 | 0.93 | 0.85 | 0.95 | 1.25 | 0.81 | 0.99 | 0.81 | 1.01 | 0.74 | 1.07 | 1.00 |
| 5.75 | 1.28 | 1.12 | 0.99 | 1.19 | 0.94 | 0.85 | 1.00 | 1.11 | 0.85 | 0.98 | 0.85 | 1.05 | 0.70 | 1.09 | 1.01 |
| 5.85 | 1.23 | 1.15 | 0.99 | 1.10 | 0.98 | 0.98 | 1.06 | 1.13 | 0.97 | 1.00 | 0.85 | 1.02 | 0.70 | 1.06 | 1.03 |
| 5.95 | 1.22 | 1.17 | 0.99 | 1.09 | 1.01 | 1.21 | 1.04 | 1.25 | 0.97 | 1.02 | 0.89 | 0.98 | 0.77 | 1.06 | 0.97 |

At 1440 K:

| r (Å) | B–B | B–Al | B–S | B–Se | B–Ag | Al–Al | Al–S | Al–Se | Al–Ag | S–S | S–Se | S–Ag | Se–Se | Se–Ag | Ag–Ag |
| --- | --- | --- | --- | --- | --- | --- | --- | --- | --- | --- | --- | --- | --- | --- | --- |
| 1.55 | 0 | 0 | 0.64 | 0 | 0 | 0 | 0 | 0 | 0 | 0 | 0 | 0 | 0 | 0 | 0 |
| 1.65 | 0 | 0 | 5.95 | 0.05 | 0 | 0 | 0 | 0 | 0 | 0 | 0 | 0 | 0 | 0 | 0 |
| 1.75 | 0.01 | 0 | 13.24 | 1.27 | 0 | 0 | 0 | 0 | 0 | 0 | 0 | 0 | 0 | 0 | 0 |
| 1.85 | 0 | 0 | 13.10 | 4.53 | 0 | 0 | 0.02 | 0 | 0 | 0 | 0 | 0 | 0 | 0 | 0 |
| 1.95 | 0.01 | 0 | 6.10 | 7.27 | 0 | 0 | 0.17 | 0 | 0 | 0 | 0 | 0 | 0 | 0 | 0 |
| 2.05 | 0.14 | 0 | 1.99 | 5.26 | 0.05 | 0 | 1.38 | 0.11 | 0 | 0 | 0 | 0 | 0 | 0 | 0 |
| 2.15 | 0.29 | 0 | 0.54 | 2.30 | 0.10 | 0 | 4.62 | 1.32 | 0 | 0 | 0 | 0.11 | 0 | 0.01 | 0 |
| 2.25 | 0.52 | 0.07 | 0.16 | 0.86 | 0.20 | 0 | 6.60 | 5.97 | 0.01 | 0 | 0 | 0.69 | 0 | 0.30 | 0 |
| 2.35 | 0.83 | 0.14 | 0.03 | 0.30 | 0.39 | 0 | 5.47 | 9.92 | 0.05 | 0 | 0 | 1.65 | 0 | 1.42 | 0.01 |
| 2.45 | 1.03 | 0.46 | 0.03 | 0.12 | 0.52 | 0 | 3.11 | 8.62 | 0.06 | 0 | 0 | 2.32 | 0 | 2.82 | 0.13 |
| 2.55 | 0.85 | 1.05 | 0.04 | 0.04 | 0.68 | 0 | 1.39 | 4.78 | 0.14 | 0.01 | 0 | 2.44 | 0 | 3.76 | 0.57 |
| 2.65 | 0.70 | 1.38 | 0.03 | 0.03 | 0.73 | 0 | 0.63 | 2.50 | 0.24 | 0.04 | 0 | 2.09 | 0 | 3.38 | 0.97 |
| 2.75 | 0.73 | 1.74 | 0.04 | 0.04 | 0.76 | 0.15 | 0.33 | 1.13 | 0.51 | 0.19 | 0.03 | 1.67 | 0.01 | 2.90 | 1.36 |
| 2.85 | 1.02 | 1.56 | 0.07 | 0.05 | 0.98 | 0 | 0.20 | 0.72 | 0.73 | 0.53 | 0.18 | 1.38 | 0.03 | 2.26 | 1.48 |
| 2.95 | 1.34 | 1.42 | 0.10 | 0.07 | 1.15 | 0.40 | 0.19 | 0.37 | 0.80 | 1.15 | 0.44 | 1.13 | 0.06 | 1.68 | 1.53 |
| 3.05 | 1.45 | 1.59 | 0.13 | 0.11 | 1.31 | 0.48 | 0.18 | 0.31 | 0.92 | 1.88 | 0.70 | 1.02 | 0.21 | 1.42 | 1.42 |
| 3.15 | 1.19 | 1.57 | 0.22 | 0.14 | 1.39 | 1.51 | 0.15 | 0.14 | 1.38 | 2.65 | 1.13 | 0.98 | 0.51 | 1.18 | 1.34 |
| 3.25 | 0.78 | 1.52 | 0.30 | 0.20 | 1.44 | 0.97 | 0.20 | 0.27 | 1.34 | 2.80 | 1.44 | 0.90 | 0.76 | 1.02 | 1.30 |
| 3.35 | 0.47 | 1.57 | 0.43 | 0.27 | 1.58 | 1.53 | 0.22 | 0.11 | 1.22 | 2.43 | 1.66 | 0.85 | 1.17 | 0.92 | 1.22 |
| 3.45 | 0.32 | 1.64 | 0.52 | 0.36 | 1.59 | 1.63 | 0.21 | 0.12 | 1.40 | 1.69 | 1.63 | 0.84 | 1.58 | 0.90 | 1.09 |
| 3.55 | 0.28 | 1.34 | 0.66 | 0.41 | 1.53 | 1.37 | 0.35 | 0.28 | 1.38 | 1.21 | 1.46 | 0.88 | 1.55 | 0.83 | 1.08 |
| 3.65 | 0.25 | 1.22 | 0.76 | 0.49 | 1.60 | 1.38 | 0.41 | 0.30 | 1.59 | 1.10 | 1.33 | 0.86 | 1.55 | 0.74 | 0.99 |
| 3.75 | 0.18 | 1.03 | 0.77 | 0.56 | 1.47 | 1.15 | 0.45 | 0.44 | 1.44 | 1.07 | 1.25 | 0.85 | 1.49 | 0.77 | 1.06 |
| 3.85 | 0.29 | 0.84 | 0.85 | 0.67 | 1.36 | 1.48 | 0.45 | 0.37 | 1.48 | 1.09 | 1.21 | 0.88 | 1.30 | 0.78 | 1.00 |
| 3.95 | 0.34 | 0.58 | 0.84 | 0.73 | 1.20 | 1.10 | 0.51 | 0.66 | 1.51 | 1.09 | 1.25 | 0.85 | 1.48 | 0.76 | 1.00 |
| 4.05 | 0.39 | 0.45 | 0.84 | 0.81 | 1.19 | 0.91 | 0.74 | 0.58 | 1.32 | 1.02 | 1.23 | 0.89 | 1.38 | 0.80 | 0.98 |
| 4.15 | 0.51 | 0.42 | 0.97 | 0.93 | 1.06 | 0.99 | 0.75 | 0.61 | 1.27 | 1.03 | 1.21 | 0.87 | 1.33 | 0.81 | 1.01 |
| 4.25 | 0.58 | 0.28 | 0.99 | 1.03 | 1.03 | 1.08 | 0.87 | 0.71 | 1.20 | 0.96 | 1.19 | 0.89 | 1.40 | 0.78 | 0.94 |
| 4.35 | 0.57 | 0.36 | 1.05 | 1.07 | 0.93 | 0.60 | 0.89 | 0.81 | 1.20 | 1.00 | 1.18 | 0.86 | 1.32 | 0.80 | 1.06 |
| 4.45 | 0.62 | 0.40 | 1.11 | 1.09 | 0.87 | 0.46 | 0.92 | 0.88 | 1.21 | 0.95 | 1.12 | 0.91 | 1.30 | 0.82 | 0.97 |
| 4.55 | 0.76 | 0.40 | 1.18 | 1.18 | 0.87 | 0.44 | 1.01 | 0.89 | 1.06 | 0.93 | 1.13 | 0.93 | 1.28 | 0.81 | 1.04 |
| 4.65 | 0.71 | 0.41 | 1.21 | 1.22 | 0.84 | 0.37 | 0.88 | 1.04 | 1.00 | 0.94 | 1.12 | 0.95 | 1.34 | 0.81 | 0.98 |
| 4.75 | 0.84 | 0.58 | 1.17 | 1.26 | 0.82 | 0.31 | 1.02 | 1.05 | 1.08 | 0.87 | 1.11 | 0.94 | 1.33 | 0.85 | 1.05 |
| 4.85 | 0.89 | 0.69 | 1.25 | 1.31 | 0.86 | 0.15 | 1.03 | 1.10 | 1.05 | 0.88 | 1.08 | 0.98 | 1.23 | 0.90 | 1.05 |
| 4.95 | 1.01 | 0.57 | 1.19 | 1.28 | 0.84 | 0.51 | 0.98 | 1.12 | 0.92 | 0.87 | 1.00 | 0.95 | 1.14 | 0.94 | 1.00 |
| 5.05 | 0.96 | 0.76 | 1.14 | 1.36 | 0.84 | 0.27 | 1.07 | 1.21 | 0.97 | 0.85 | 0.95 | 1.03 | 1.14 | 0.95 | 1.04 |
| 5.15 | 1.10 | 0.81 | 1.19 | 1.30 | 0.84 | 0.43 | 1.06 | 1.28 | 0.88 | 0.84 | 0.91 | 1.05 | 1.06 | 1.02 | 1.00 |
| 5.25 | 1.09 | 0.89 | 1.17 | 1.34 | 0.87 | 0.54 | 1.19 | 1.21 | 0.99 | 0.84 | 0.88 | 1.08 | 0.99 | 1.02 | 1.01 |
| 5.35 | 1.20 | 1.02 | 1.10 | 1.28 | 0.89 | 0.84 | 1.13 | 1.19 | 0.80 | 0.87 | 0.81 | 1.08 | 0.89 | 1.05 | 1.02 |
| 5.45 | 1.21 | 1.03 | 1.09 | 1.24 | 0.87 | 0.73 | 1.24 | 1.26 | 0.83 | 0.85 | 0.78 | 1.07 | 0.80 | 1.07 | 1.00 |
| 5.55 | 1.31 | 1.11 | 1.10 | 1.20 | 0.96 | 0.45 | 1.15 | 1.30 | 0.89 | 0.85 | 0.80 | 1.08 | 0.85 | 1.10 | 0.97 |
| 5.65 | 1.28 | 1.15 | 1.04 | 1.22 | 0.98 | 1.15 | 1.15 | 1.25 | 0.92 | 0.86 | 0.79 | 1.04 | 0.78 | 1.05 | 0.99 |
| 5.75 | 1.24 | 1.18 | 1.04 | 1.16 | 0.97 | 0.90 | 1.16 | 1.18 | 0.90 | 0.91 | 0.84 | 1.06 | 0.76 | 1.06 | 0.98 |
| 5.85 | 1.32 | 1.15 | 1.03 | 1.10 | 0.98 | 0.64 | 1.15 | 1.26 | 0.88 | 0.94 | 0.83 | 1.06 | 0.76 | 1.06 | 0.99 |
| 5.95 | 1.28 | 1.25 | 0.94 | 1.06 | 1.00 | 1.04 | 1.09 | 1.16 | 0.92 | 0.96 | 0.91 | 1.05 | 0.79 | 1.08 | 1.00 |

At 1620 K:

| r (Å) | B–B | B–Al | B–S | B–Se | B–Ag | Al–Al | Al–S | Al–Se | Al–Ag | S–S | S–Se | S–Ag | Se–Se | Se–Ag | Ag–Ag |
| --- | --- | --- | --- | --- | --- | --- | --- | --- | --- | --- | --- | --- | --- | --- | --- |
| 1.45 | 0.04 | 0 | 0.04 | 0 | 0 | 0 | 0 | 0 | 0 | 0 | 0 | 0 | 0 | 0 | 0 |
| 1.55 | 0.42 | 0 | 1.38 | 0 | 0 | 0 | 0 | 0 | 0 | 0 | 0 | 0 | 0 | 0 | 0 |
| 1.65 | 0.94 | 0 | 8.38 | 0.13 | 0 | 0 | 0 | 0 | 0 | 0 | 0 | 0 | 0 | 0 | 0 |
| 1.75 | 0.88 | 0 | 13.34 | 1.51 | 0 | 0 | 0 | 0 | 0 | 0 | 0 | 0 | 0 | 0 | 0 |
| 1.85 | 0.36 | 0 | 10.81 | 4.65 | 0 | 0 | 0 | 0 | 0 | 0 | 0 | 0 | 0 | 0 | 0 |
| 1.95 | 0.26 | 0 | 5.89 | 6.54 | 0.01 | 0 | 0.26 | 0 | 0 | 0 | 0 | 0 | 0 | 0 | 0 |
| 2.05 | 0.53 | 0.03 | 2.13 | 4.55 | 0.04 | 0 | 2.19 | 0.14 | 0 | 0 | 0.02 | 0.01 | 0 | 0 | 0 |
| 2.15 | 0.52 | 0 | 0.69 | 2.25 | 0.17 | 0 | 6.04 | 1.82 | 0 | 0 | 0.02 | 0.14 | 0.01 | 0.03 | 0 |
| 2.25 | 0.80 | 0.10 | 0.20 | 0.93 | 0.35 | 0 | 8.13 | 4.72 | 0 | 0 | 0.05 | 0.67 | 0.04 | 0.36 | 0 |
| 2.35 | 0.82 | 0.33 | 0.10 | 0.30 | 0.46 | 0 | 6.28 | 7.89 | 0.01 | 0 | 0.04 | 1.56 | 0.10 | 1.67 | 0.04 |
| 2.45 | 0.77 | 0.61 | 0.06 | 0.13 | 0.60 | 0 | 3.56 | 7.45 | 0.08 | 0 | 0.03 | 2.03 | 0.12 | 3.09 | 0.25 |
| 2.55 | 0.59 | 1.11 | 0.07 | 0.07 | 0.65 | 0 | 1.95 | 4.23 | 0.19 | 0.02 | 0.01 | 2.17 | 0.07 | 3.96 | 0.65 |
| 2.65 | 0.65 | 0.95 | 0.05 | 0.08 | 0.75 | 0.35 | 0.96 | 2.74 | 0.30 | 0.07 | 0.02 | 1.94 | 0.04 | 3.80 | 1.10 |
| 2.75 | 0.70 | 1.56 | 0.08 | 0.09 | 0.91 | 0.32 | 0.38 | 1.01 | 0.48 | 0.21 | 0.03 | 1.57 | 0.05 | 3.03 | 1.48 |
| 2.85 | 0.91 | 1.62 | 0.14 | 0.12 | 0.95 | 1.35 | 0.37 | 0.69 | 0.63 | 0.67 | 0.13 | 1.34 | 0.03 | 2.40 | 1.67 |
| 2.95 | 1.30 | 1.42 | 0.25 | 0.16 | 1.05 | 1.41 | 0.24 | 0.53 | 0.86 | 1.10 | 0.34 | 1.15 | 0.12 | 1.83 | 1.67 |
| 3.05 | 1.17 | 1.14 | 0.27 | 0.21 | 1.21 | 3.15 | 0.29 | 0.32 | 0.87 | 1.54 | 0.64 | 0.99 | 0.28 | 1.51 | 1.53 |
| 3.15 | 0.91 | 1.38 | 0.35 | 0.24 | 1.34 | 3.32 | 0.22 | 0.27 | 0.85 | 2.02 | 1.05 | 0.93 | 0.47 | 1.21 | 1.42 |
| 3.25 | 0.79 | 1.52 | 0.38 | 0.37 | 1.40 | 2.66 | 0.22 | 0.29 | 1.15 | 2.41 | 1.39 | 0.83 | 0.87 | 1.08 | 1.37 |
| 3.35 | 0.48 | 1.53 | 0.47 | 0.40 | 1.41 | 3.04 | 0.27 | 0.33 | 1.07 | 2.46 | 1.66 | 0.82 | 1.19 | 0.91 | 1.29 |
| 3.45 | 0.39 | 1.33 | 0.57 | 0.47 | 1.49 | 2.57 | 0.29 | 0.26 | 1.19 | 1.92 | 1.62 | 0.82 | 1.42 | 0.88 | 1.26 |
| 3.55 | 0.37 | 1.35 | 0.61 | 0.47 | 1.46 | 3.31 | 0.44 | 0.38 | 1.28 | 1.49 | 1.55 | 0.81 | 1.32 | 0.89 | 1.17 |
| 3.65 | 0.30 | 1.09 | 0.69 | 0.63 | 1.38 | 2.57 | 0.38 | 0.38 | 1.41 | 1.28 | 1.35 | 0.83 | 1.34 | 0.83 | 1.10 |
| 3.75 | 0.37 | 0.83 | 0.79 | 0.68 | 1.35 | 1.99 | 0.56 | 0.36 | 1.37 | 1.13 | 1.24 | 0.80 | 1.30 | 0.84 | 1.05 |
| 3.85 | 0.33 | 0.80 | 0.84 | 0.67 | 1.25 | 1.81 | 0.60 | 0.45 | 1.33 | 1.11 | 1.22 | 0.81 | 1.27 | 0.77 | 1.04 |
| 3.95 | 0.42 | 0.67 | 0.90 | 0.82 | 1.17 | 1.64 | 0.63 | 0.52 | 1.40 | 1.15 | 1.21 | 0.85 | 1.24 | 0.73 | 1.05 |
| 4.05 | 0.45 | 0.48 | 0.89 | 0.90 | 1.08 | 2.16 | 0.68 | 0.63 | 1.47 | 1.04 | 1.20 | 0.80 | 1.26 | 0.76 | 1.09 |
| 4.15 | 0.48 | 0.43 | 1.01 | 0.91 | 1.02 | 1.13 | 0.74 | 0.68 | 1.19 | 1.05 | 1.22 | 0.84 | 1.20 | 0.81 | 1.01 |
| 4.25 | 0.55 | 0.39 | 1.06 | 0.93 | 0.96 | 1.49 | 0.79 | 0.74 | 1.15 | 1.04 | 1.20 | 0.86 | 1.42 | 0.81 | 1.04 |
| 4.35 | 0.60 | 0.32 | 1.03 | 0.97 | 0.95 | 1.75 | 0.82 | 0.69 | 1.18 | 0.94 | 1.17 | 0.85 | 1.29 | 0.83 | 1.04 |
| 4.45 | 0.63 | 0.39 | 1.07 | 1.05 | 0.88 | 0.68 | 0.95 | 0.75 | 1.17 | 1.00 | 1.18 | 0.88 | 1.28 | 0.82 | 1.10 |
| 4.55 | 0.75 | 0.53 | 1.14 | 1.10 | 0.91 | 1.12 | 1.01 | 0.83 | 1.10 | 0.93 | 1.15 | 0.85 | 1.35 | 0.82 | 1.07 |
| 4.65 | 0.83 | 0.60 | 1.20 | 1.12 | 0.82 | 1.08 | 1.13 | 0.93 | 1.06 | 0.94 | 1.13 | 0.91 | 1.39 | 0.87 | 1.05 |
| 4.75 | 0.88 | 0.45 | 1.19 | 1.22 | 0.84 | 0.70 | 1.04 | 1.01 | 0.96 | 0.95 | 1.14 | 0.91 | 1.37 | 0.89 | 1.06 |
| 4.85 | 0.93 | 0.62 | 1.18 | 1.23 | 0.83 | 0.73 | 1.10 | 1.09 | 0.92 | 0.89 | 1.08 | 0.93 | 1.31 | 0.94 | 1.09 |
| 4.95 | 1.03 | 0.77 | 1.17 | 1.17 | 0.86 | 0.45 | 1.09 | 1.18 | 0.92 | 0.92 | 1.03 | 0.95 | 1.33 | 0.96 | 1.06 |
| 5.05 | 1.08 | 0.90 | 1.16 | 1.24 | 0.83 | 0.38 | 1.24 | 1.26 | 0.83 | 0.86 | 1.00 | 1.01 | 1.21 | 1.00 | 1.06 |
| 5.15 | 1.10 | 0.83 | 1.14 | 1.20 | 0.88 | 0.96 | 1.19 | 1.07 | 0.84 | 0.89 | 0.93 | 1.06 | 1.20 | 1.02 | 1.04 |
| 5.25 | 1.22 | 0.99 | 1.15 | 1.24 | 0.88 | 1.06 | 1.24 | 1.14 | 0.77 | 0.82 | 0.87 | 1.04 | 1.02 | 1.04 | 1.07 |
| 5.35 | 1.19 | 1.02 | 1.10 | 1.23 | 0.91 | 0.98 | 1.11 | 1.30 | 0.83 | 0.87 | 0.87 | 1.06 | 0.99 | 1.07 | 1.03 |
| 5.45 | 1.16 | 1.09 | 1.14 | 1.19 | 0.93 | 0.58 | 1.21 | 1.24 | 0.83 | 0.89 | 0.82 | 1.05 | 0.89 | 1.06 | 1.02 |
| 5.55 | 1.17 | 1.13 | 1.06 | 1.24 | 0.92 | 0.71 | 1.24 | 1.27 | 0.82 | 0.91 | 0.81 | 1.05 | 0.86 | 1.10 | 1.02 |
| 5.65 | 1.23 | 1.20 | 1.07 | 1.13 | 0.94 | 0.69 | 1.12 | 1.27 | 0.90 | 0.89 | 0.81 | 1.02 | 0.80 | 1.06 | 1.00 |
| 5.75 | 1.22 | 1.16 | 1.04 | 1.13 | 0.99 | 0.66 | 1.17 | 1.26 | 0.79 | 0.93 | 0.82 | 1.02 | 0.79 | 1.07 | 1.02 |
| 5.85 | 1.18 | 1.27 | 1.00 | 1.13 | 1.01 | 1.00 | 1.20 | 1.19 | 0.83 | 0.97 | 0.88 | 1.02 | 0.83 | 1.08 | 1.00 |
| 5.95 | 1.16 | 1.25 | 1.00 | 1.09 | 0.98 | 1.14 | 1.13 | 1.16 | 0.94 | 0.98 | 0.92 | 1.03 | 0.81 | 1.08 | 1.00 |

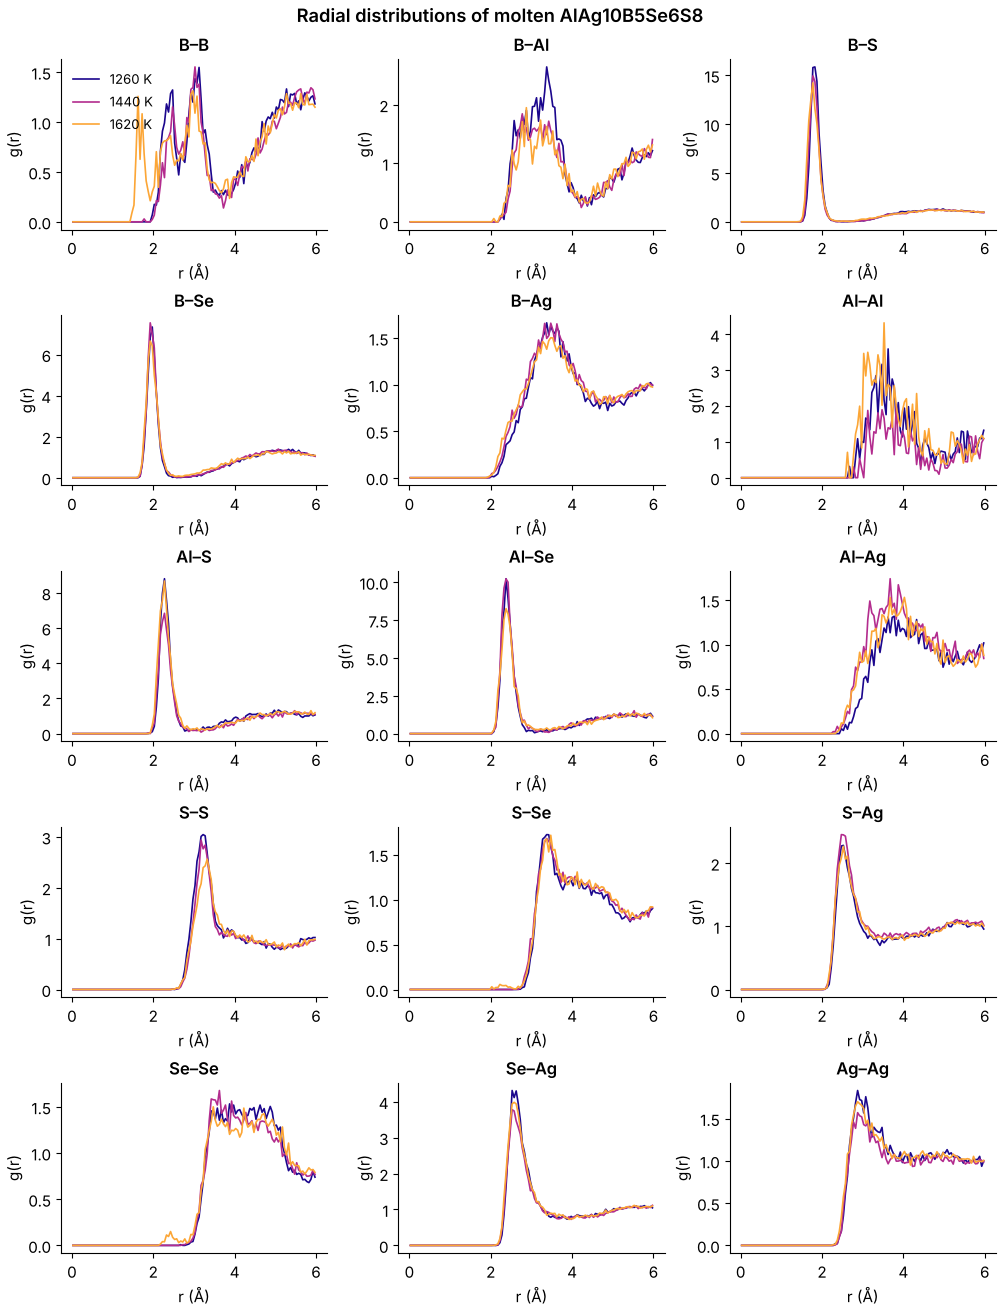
The radial distribution of each pair of elements in molten AlAg10B5Se6S8, at 1260, 1440 and 1620 K.

The number of neighbours is the integral of 4πr²ρ g(r) out to the minimum after the first peak, on the finer steps. A peak under 0.8 doesn't count, and a pair is left out unless g(r), smoothed, then falls to under 1 and under 0.6 of the peak within the range gathered.

| T (K) | Pair | Peak (Å) | Height | Minimum (Å) | Of the second round the first | Of the first round the second |
| --- | --- | --- | --- | --- | --- | --- |
| 1260 | B–B | 2.48 | 1.3 | 2.65 | 0.25 | 0.25 |
| 1440 | B–B | 3.03 | 1.6 | 3.75 | 0.89 | 0.89 |
| 1620 | B–B | 1.62 | 1.3 | 1.95 | 0.07 | 0.07 |
| 1260 | B–Al | 3.38 | 2.6 | 4.40 | 0.52 | 2.58 |
| 1440 | B–Al | 2.78 | 1.8 | 4.30 | 0.40 | 2.02 |
| 1620 | B–Al | 2.88 | 1.9 | 4.40 | 0.37 | 1.84 |
| 1260 | B–S | 1.83 | 15.9 | 2.55 | 2.10 | 1.31 |
| 1440 | B–S | 1.78 | 14.9 | 2.45 | 1.93 | 1.21 |
| 1620 | B–S | 1.78 | 14.2 | 2.70 | 1.85 | 1.16 |
| 1260 | B–Se | 1.98 | 7.3 | 2.70 | 0.85 | 0.71 |
| 1440 | B–Se | 1.93 | 7.5 | 2.70 | 0.91 | 0.76 |
| 1620 | B–Se | 1.93 | 6.7 | 2.65 | 0.82 | 0.68 |
| 1260 | B–Ag | 3.38 | 1.7 | 4.90 | 6.46 | 3.23 |
| 1440 | B–Ag | 3.48 | 1.7 | 5.10 | 7.45 | 3.72 |
| 1620 | B–Ag | 3.48 | 1.5 | 4.70 | 5.44 | 2.72 |
| 1260 | Al–Al | 3.62 | 3.6 | 5.10 | 0.86 | 0.86 |
| 1440 | Al–Al | 3.48 | 1.9 | 4.85 | 0.45 | 0.45 |
| 1620 | Al–Al | 3.12 | 3.5 | 5.05 | 0.92 | 0.92 |
| 1260 | Al–S | 2.27 | 8.8 | 2.90 | 2.06 | 0.26 |
| 1440 | Al–S | 2.27 | 6.8 | 3.20 | 1.85 | 0.23 |
| 1620 | Al–S | 2.27 | 8.7 | 3.25 | 2.21 | 0.28 |
| 1260 | Al–Se | 2.38 | 10.2 | 3.15 | 2.02 | 0.34 |
| 1440 | Al–Se | 2.38 | 10.2 | 3.40 | 2.28 | 0.38 |
| 1620 | Al–Se | 2.38 | 8.3 | 3.20 | 1.88 | 0.31 |
| 1440 | Al–Ag | 3.68 | 1.7 | 5.45 | 9.23 | 0.92 |
| 1620 | Al–Ag | 4.03 | 1.5 | 5.25 | 7.32 | 0.73 |
| 1260 | S–S | 3.23 | 3.0 | 5.20 | 6.65 | 6.65 |
| 1440 | S–S | 3.18 | 2.9 | 5.15 | 6.12 | 6.12 |
| 1620 | S–S | 3.33 | 2.6 | 5.25 | 6.10 | 6.10 |
| 1260 | S–Se | 3.38 | 1.7 | 5.45 | 5.16 | 6.87 |
| 1440 | S–Se | 3.38 | 1.7 | 5.45 | 5.29 | 7.05 |
| 1620 | S–Se | 3.48 | 1.7 | 5.65 | 5.50 | 7.34 |
| 1260 | S–Ag | 2.53 | 2.3 | 3.45 | 2.12 | 1.70 |
| 1440 | S–Ag | 2.48 | 2.5 | 3.45 | 2.35 | 1.88 |
| 1620 | S–Ag | 2.53 | 2.3 | 3.55 | 2.24 | 1.79 |
| 1260 | Se–Se | 3.58 | 1.5 | 5.80 | 6.88 | 6.88 |
| 1440 | Se–Se | 3.62 | 1.7 | 5.80 | 6.55 | 6.55 |
| 1620 | Se–Se | 3.48 | 1.5 | 5.75 | 6.10 | 6.10 |
| 1260 | Se–Ag | 2.53 | 4.3 | 3.95 | 4.40 | 2.64 |
| 1440 | Se–Ag | 2.53 | 3.8 | 3.70 | 3.61 | 2.16 |
| 1620 | Se–Ag | 2.58 | 4.0 | 4.00 | 4.19 | 2.51 |

The same integral, out to about a covalent bond's length, shows bonds between elements that were given negative nominal charges, which those charges don't allow for. The crystal's are counted for as many atoms. All runs began from one melt, so any beyond the crystal's may have formed while that was made.

| T (K) | Pair | Within (Å) | Bonds in the box |
| --- | --- | --- | --- |
| crystal at rest | S–Se | 2.55 | 0.0 |
| crystal at rest | Se–Se | 2.75 | 0.0 |
| 1620 | S–Se | 2.55 | 0.6 |
| 1620 | Se–Se | 2.75 | 0.6 |

## Diffusion

The mean squared displacement of B, in Å²:

| Time (ps) | 1260 K | 1440 K | 1620 K |
| --- | --- | --- | --- |
| 0.1 | 0.23 | 0.28 | 0.37 |
| 0.2 | 0.44 | 0.57 | 0.76 |
| 0.3 | 0.59 | 0.80 | 1.12 |
| 0.4 | 0.71 | 0.99 | 1.44 |
| 0.7 | 0.99 | 1.45 | 2.26 |
| 1.2 | 1.32 | 2.07 | 3.47 |
| 1.9 | 1.67 | 2.81 | 5.03 |
| 3.1 | 2.21 | 3.96 | 7.44 |
| 5.0 | 3.06 | 5.76 | 10.96 |
| 7.5 | 4.17 | 8.05 | 15.68 |
| 10.0 | 5.22 | 10.27 | 20.32 |
| 12.5 | 6.02 | 12.63 | 25.00 |
| 15.0 | 6.71 | 14.58 | 28.81 |
| 17.5 | 7.33 | 16.41 | 33.23 |
| 20.0 | 8.20 | 17.79 | 36.86 |

The mean squared displacement of Al, in Å²:

| Time (ps) | 1260 K | 1440 K | 1620 K |
| --- | --- | --- | --- |
| 0.1 | 0.26 | 0.31 | 0.39 |
| 0.2 | 0.44 | 0.54 | 0.67 |
| 0.3 | 0.54 | 0.70 | 0.90 |
| 0.4 | 0.64 | 0.86 | 1.12 |
| 0.7 | 0.88 | 1.27 | 1.75 |
| 1.2 | 1.13 | 1.78 | 2.63 |
| 1.9 | 1.38 | 2.49 | 3.80 |
| 3.1 | 1.79 | 3.57 | 5.56 |
| 5.0 | 2.35 | 5.08 | 8.20 |
| 7.5 | 3.17 | 7.01 | 11.20 |
| 10.0 | 3.77 | 8.56 | 14.66 |
| 12.5 | 4.50 | 9.97 | 17.30 |
| 15.0 | 4.80 | 11.39 | 19.40 |
| 17.5 | 5.10 | 13.19 | 21.37 |
| 20.0 | 5.77 | 13.64 | 25.37 |

The mean squared displacement of S, in Å²:

| Time (ps) | 1260 K | 1440 K | 1620 K |
| --- | --- | --- | --- |
| 0.1 | 0.35 | 0.43 | 0.54 |
| 0.2 | 0.66 | 0.86 | 1.16 |
| 0.3 | 0.89 | 1.20 | 1.69 |
| 0.4 | 1.07 | 1.47 | 2.15 |
| 0.7 | 1.47 | 2.13 | 3.31 |
| 1.2 | 1.96 | 3.05 | 5.00 |
| 1.9 | 2.48 | 4.19 | 7.11 |
| 3.1 | 3.27 | 5.92 | 10.16 |
| 5.0 | 4.49 | 8.36 | 14.24 |
| 7.5 | 5.89 | 11.42 | 19.42 |
| 10.0 | 7.21 | 14.12 | 24.58 |
| 12.5 | 8.15 | 16.82 | 29.19 |
| 15.0 | 8.97 | 18.85 | 32.81 |
| 17.5 | 9.59 | 21.29 | 36.25 |
| 20.0 | 10.58 | 22.92 | 40.06 |

The mean squared displacement of Se, in Å²:

| Time (ps) | 1260 K | 1440 K | 1620 K |
| --- | --- | --- | --- |
| 0.1 | 0.23 | 0.28 | 0.32 |
| 0.2 | 0.49 | 0.61 | 0.73 |
| 0.3 | 0.73 | 0.93 | 1.14 |
| 0.4 | 0.92 | 1.21 | 1.51 |
| 0.7 | 1.32 | 1.84 | 2.43 |
| 1.2 | 1.76 | 2.60 | 3.68 |
| 1.9 | 2.24 | 3.50 | 5.19 |
| 3.1 | 3.00 | 4.86 | 7.54 |
| 5.0 | 4.10 | 6.80 | 10.69 |
| 7.5 | 5.52 | 9.29 | 14.63 |
| 10.0 | 6.61 | 11.63 | 18.54 |
| 12.5 | 7.91 | 13.53 | 22.51 |
| 15.0 | 8.72 | 15.82 | 25.48 |
| 17.5 | 9.67 | 17.34 | 28.73 |
| 20.0 | 10.55 | 18.69 | 32.52 |

The mean squared displacement of Ag, in Å²:

| Time (ps) | 1260 K | 1440 K | 1620 K |
| --- | --- | --- | --- |
| 0.1 | 0.24 | 0.28 | 0.31 |
| 0.2 | 0.74 | 0.89 | 0.99 |
| 0.3 | 1.32 | 1.61 | 1.81 |
| 0.4 | 1.90 | 2.35 | 2.67 |
| 0.7 | 3.45 | 4.42 | 5.16 |
| 1.2 | 5.60 | 7.41 | 8.96 |
| 1.9 | 8.32 | 11.31 | 13.97 |
| 3.1 | 12.94 | 17.97 | 22.40 |
| 5.0 | 20.29 | 28.26 | 34.75 |
| 7.5 | 29.93 | 41.97 | 50.46 |
| 10.0 | 40.17 | 56.04 | 65.27 |
| 12.5 | 50.15 | 70.29 | 80.79 |
| 15.0 | 60.80 | 84.22 | 94.87 |
| 17.5 | 71.25 | 97.09 | 109.15 |
| 20.0 | 81.84 | 106.78 | 124.47 |

D is a sixth of the slope between a tenth and four tenths of the run, with an error from resampling the atoms. The table has it in 10⁻⁵ cm²/s, which is a tenth of an Å²/ps.

| Element | 1260 K | 1440 K | 1620 K |
| --- | --- | --- | --- |
| B | 0.55 ± 0.06 | 1.36 ± 0.20 | 2.89 ± 0.26 |
| Al | 0.36 ± 0.10 | 0.97 ± 0.17 | 1.82 ± 0.32 |
| S | 0.65 ± 0.06 | 1.62 ± 0.18 | 2.84 ± 0.22 |
| Se | 0.71 ± 0.06 | 1.33 ± 0.12 | 2.40 ± 0.22 |
| Ag | 6.86 ± 0.47 | 8.90 ± 0.49 | 9.91 ± 0.73 |

## Viscosity

The viscosity is V/kT times the integral of a shear stress's correlation with itself. Five independent shear stresses were followed, each in two halves of the run, and the error is the standard error of those ten. The table has the integral in mPa s against its upper limit.

| Limit (ps) | 1260 K | 1440 K | 1620 K |
| --- | --- | --- | --- |
| 0.2 | 1.42 ± 0.09 | 1.25 ± 0.08 | 1.00 ± 0.04 |
| 0.4 | 1.95 ± 0.17 | 1.65 ± 0.13 | 1.21 ± 0.08 |
| 0.6 | 2.28 ± 0.23 | 1.88 ± 0.17 | 1.42 ± 0.12 |
| 0.8 | 2.51 ± 0.26 | 2.06 ± 0.22 | 1.64 ± 0.16 |
| 1.0 | 2.75 ± 0.30 | 2.20 ± 0.26 | 1.80 ± 0.19 |
| 1.2 | 2.97 ± 0.34 | 2.31 ± 0.30 | 1.94 ± 0.23 |
| 1.4 | 3.14 ± 0.39 | 2.36 ± 0.33 | 2.04 ± 0.26 |
| 1.6 | 3.38 ± 0.48 | 2.48 ± 0.35 | 2.11 ± 0.28 |
| 1.8 | 3.56 ± 0.55 | 2.66 ± 0.41 | 2.16 ± 0.31 |
| 2.0 | 3.74 ± 0.64 | 2.77 ± 0.46 | 2.21 ± 0.33 |
| 2.2 | 3.91 ± 0.71 | 2.82 ± 0.50 | 2.20 ± 0.34 |
| 2.4 | 4.12 ± 0.79 | 2.84 ± 0.56 | 2.24 ± 0.36 |
| 2.6 | 4.23 ± 0.84 | 2.99 ± 0.62 | 2.18 ± 0.37 |
| 2.8 | 4.35 ± 0.86 | 3.16 ± 0.66 | 2.08 ± 0.38 |
| 3.0 | 4.49 ± 0.88 | 3.38 ± 0.69 | 1.94 ± 0.41 |
| 3.2 | 4.59 ± 0.91 | 3.55 ± 0.71 | 1.82 ± 0.44 |
| 3.4 | 4.73 ± 0.95 | 3.73 ± 0.75 | 1.77 ± 0.47 |
| 3.6 | 4.92 ± 1.01 | 3.85 ± 0.78 | 1.72 ± 0.49 |
| 3.8 | 5.09 ± 1.06 | 3.95 ± 0.83 | 1.62 ± 0.52 |
| 4.0 | 5.18 ± 1.12 | 4.02 ± 0.88 | 1.58 ± 0.52 |

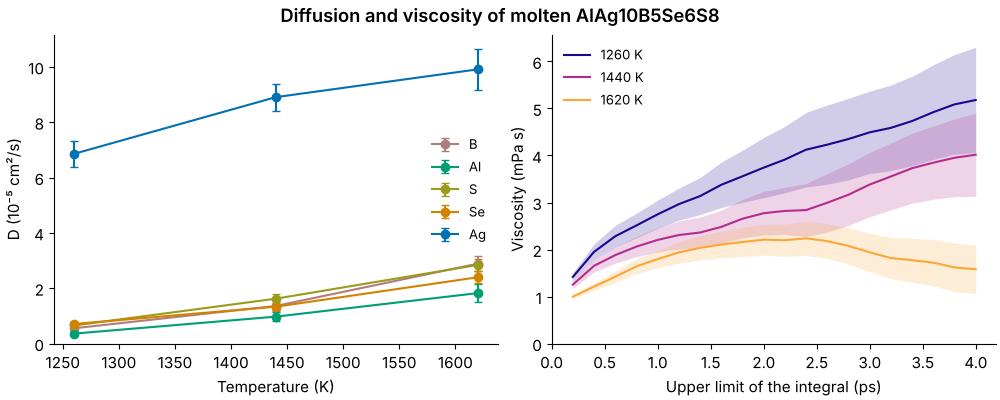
Each element's diffusion coefficient in molten AlAg10B5Se6S8 against temperature (left), and the Green–Kubo integral of its shear stress with its standard error (right). Its noise grows with the limit, so a viscosity is read from the first stretch that rises by under 15%, if there is one, and leaves out any later drift.

Noise grows with the limit, so the value taken is the mean over the first stretch, from 0.6, 1, 1.4 or 2 ps to twice that, in which the integral rises by under 15%. Half that stretch's change is added to its error in quadrature. Failing such a stretch the last is used, and gives only a lower limit if the rise is larger than the error. At 1260 K it is over 4.49 ± 1.14 mPa s, from 2 to 4 ps. At 1440 K it is over 3.37 ± 0.92 mPa s, from 2 to 4 ps. At 1620 K it is 2.15 ± 0.33 mPa s, from 1.4 to 2.8 ps.
